# Thermoelectric transport: CoSn4S2N2O12, polymorph S15

The bands are VASP's, in r²SCAN, with a Hubbard U where the polymorph has one.

The nominal charges in CoSn4S2N2O12 are Co +2, Sn +4, S +6, N -3 and O -2.

## Thermoelectric transport in CoSn4S2N2O12 (S15)

The values are those of state S15, which stands for the polymorph. The bands, and any rates of scattering, are those of the calculation of the carriers.

### From the bands alone

The Seebeck coefficient S is the mean entropy that a carrier takes with it, over its charge. It depends on how the time between collisions changes with energy, and not on its size, so with few carriers, all of one kind, the bands nearly settle it. Rigid bands are filled to each doping. Two simple models show how much it hangs on the scattering: one time for all carriers, and a rate in proportion to the density of states, as sound waves give. σ/τ is the conductivity for each second of that one time. A mean S is tr(σS)/tr σ, in which each direction counts by its conductivity, so off-diagonal terms can put it outside the three entries shown. The second model's rate can turn the sign of S, which is that model's doing and no prediction. Where heat excites about as many carriers as the doping gives, electrons and holes cancel in S, which then hangs on the gap and on the ratio of their times.

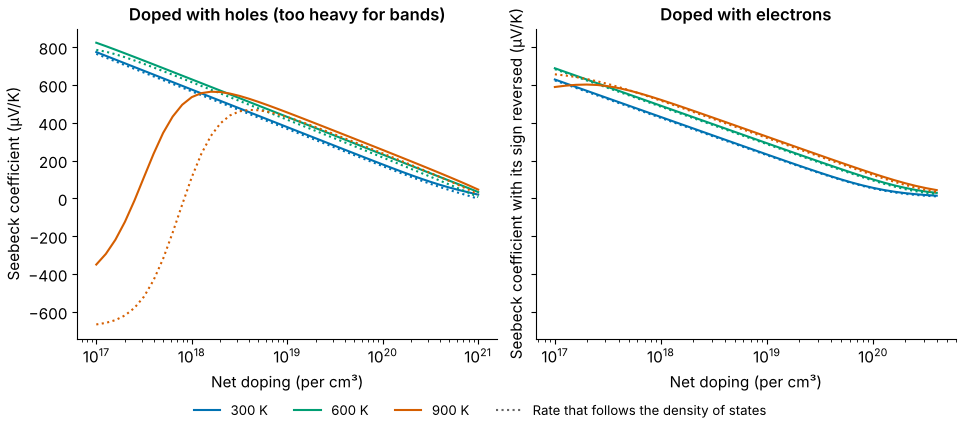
The Seebeck coefficient of CoSn4S2N2O12 (S15) from its bands alone, for grains side by side. Solid lines give every carrier the same time between collisions, and dotted ones a rate of scattering in proportion to the density of states. Where the carriers are too heavy for bands, the values are only formal.

With holes, which are too heavy for band transport, so that these are formal values, BoltzTraP2's sums give the following, with S in μV/K:

| T (K) | Net doping per cm³ | Fermi level into the band (eV) | S xx | S yy | S zz | Mean S | Mean S in the second model | σ/τ (S/(m s)) |
| --- | --- | --- | --- | --- | --- | --- | --- | --- |
| 300 | 10¹⁷ | −0.181 | +774 | +774 | +690 | +774 | +764 | 9.23×10¹⁴ |
| 300 | 3×10¹⁷ | −0.153 | +679 | +679 | +595 | +679 | +670 | 2.77×10¹⁵ |
| 300 | 10¹⁸ | −0.121 | +575 | +576 | +491 | +575 | +566 | 9.22×10¹⁵ |
| 300 | 3×10¹⁸ | −0.093 | +481 | +481 | +397 | +481 | +471 | 2.77×10¹⁶ |
| 300 | 10¹⁹ | −0.061 | +377 | +377 | +292 | +377 | +368 | 9.21×10¹⁶ |
| 300 | 3×10¹⁹ | −0.030 | +282 | +283 | +195 | +282 | +273 | 2.75×10¹⁷ |
| 300 | 10²⁰ | +0.009 | +179 | +180 | +84 | +180 | +171 | 9.05×10¹⁷ |
| 300 | 3×10²⁰ | +0.065 | +91 | +92 | +10 | +92 | +81 | 2.58×10¹⁸ |
| 300 | 10²¹ | +0.197 | +18 | +21 | +122 | +20 | −2 | 6.38×10¹⁸ |
| 600 | 10¹⁷ | −0.401 | +821 | +824 | +480 | +823 | +785 | 8.25×10¹⁴ |
| 600 | 3×10¹⁷ | −0.344 | +732 | +733 | +676 | +733 | +715 | 2.47×10¹⁵ |
| 600 | 10¹⁸ | −0.282 | +628 | +630 | +613 | +629 | +614 | 8.22×10¹⁵ |
| 600 | 3×10¹⁸ | −0.225 | +534 | +535 | +522 | +535 | +520 | 2.47×10¹⁶ |
| 600 | 10¹⁹ | −0.162 | +430 | +431 | +420 | +431 | +416 | 8.21×10¹⁶ |
| 600 | 3×10¹⁹ | −0.103 | +335 | +337 | +330 | +336 | +321 | 2.45×10¹⁷ |
| 600 | 10²⁰ | −0.034 | +231 | +233 | +246 | +232 | +216 | 8.01×10¹⁷ |
| 600 | 3×10²⁰ | +0.045 | +136 | +138 | +222 | +137 | +119 | 2.26×10¹⁸ |
| 600 | 10²¹ | +0.185 | +31 | +35 | +202 | +34 | +7 | 5.44×10¹⁸ |
| 900 | 10¹⁷ | −0.598 | −406 | −313 | −688 | −350 | −666 | 4.59×10¹⁵ |
| 900 | 3×10¹⁷ | −0.545 | +8 | +130 | −713 | +84 | −534 | 4.07×10¹⁵ |
| 900 | 10¹⁸ | −0.459 | +512 | +548 | −515 | +536 | +112 | 7.60×10¹⁵ |
| 900 | 3×10¹⁸ | −0.375 | +542 | +547 | +205 | +545 | +457 | 2.10×10¹⁶ |
| 900 | 10¹⁹ | −0.281 | +454 | +455 | +555 | +454 | +430 | 6.93×10¹⁶ |
| 900 | 3×10¹⁹ | −0.194 | +360 | +361 | +521 | +361 | +342 | 2.06×10¹⁷ |
| 900 | 10²⁰ | −0.094 | +256 | +257 | +438 | +256 | +238 | 6.72×10¹⁷ |
| 900 | 3×10²⁰ | +0.010 | +159 | +159 | +375 | +159 | +140 | 1.87×10¹⁸ |
| 900 | 10²¹ | +0.168 | +49 | +46 | +300 | +47 | +22 | 4.47×10¹⁸ |

With four different tenths of the k-points left out of the fit, the mean S at 300 K and 10¹⁹ holes per cm³ is +377.1, +376.9, +377.0 and +377.1.

With electrons, BoltzTraP2's sums give the following, with S in μV/K:

| T (K) | Net doping per cm³ | Fermi level into the band (eV) | S xx | S yy | S zz | Mean S | Mean S in the second model | σ/τ (S/(m s)) |
| --- | --- | --- | --- | --- | --- | --- | --- | --- |
| 300 | 10¹⁷ | −0.136 | −628 | −629 | −545 | −629 | −624 | 5.07×10¹⁵ |
| 300 | 3×10¹⁷ | −0.108 | −534 | −534 | −451 | −534 | −529 | 1.52×10¹⁶ |
| 300 | 10¹⁸ | −0.076 | −430 | −431 | −347 | −430 | −425 | 5.07×10¹⁶ |
| 300 | 3×10¹⁸ | −0.047 | −335 | −336 | −253 | −336 | −331 | 1.52×10¹⁷ |
| 300 | 10¹⁹ | −0.011 | −232 | −233 | −151 | −232 | −228 | 5.06×10¹⁷ |
| 300 | 3×10¹⁹ | +0.032 | −139 | −141 | −66 | −140 | −137 | 1.51×10¹⁸ |
| 300 | 10²⁰ | +0.126 | −55 | −56 | −40 | −56 | −53 | 4.87×10¹⁸ |
| 300 | 3×10²⁰ | +0.356 | −18 | −19 | +1 | −19 | −15 | 1.30×10¹⁹ |
| 600 | 10¹⁷ | −0.310 | −687 | −689 | −620 | −688 | −683 | 4.96×10¹⁵ |
| 600 | 3×10¹⁷ | −0.253 | −593 | −594 | −526 | −594 | −589 | 1.49×10¹⁶ |
| 600 | 10¹⁸ | −0.191 | −489 | −490 | −422 | −490 | −485 | 4.95×10¹⁶ |
| 600 | 3×10¹⁸ | −0.133 | −395 | −396 | −328 | −395 | −390 | 1.48×10¹⁷ |
| 600 | 10¹⁹ | −0.066 | −291 | −292 | −227 | −292 | −287 | 4.94×10¹⁷ |
| 600 | 3×10¹⁹ | +0.004 | −197 | −198 | −141 | −198 | −193 | 1.47×10¹⁸ |
| 600 | 10²⁰ | +0.120 | −100 | −101 | −80 | −100 | −94 | 4.77×10¹⁸ |
| 600 | 3×10²⁰ | +0.354 | −37 | −39 | −2 | −38 | −31 | 1.29×10¹⁹ |
| 900 | 10¹⁷ | −0.457 | −603 | −579 | −622 | −589 | −656 | 8.72×10¹⁵ |
| 900 | 3×10¹⁷ | −0.404 | −599 | −593 | −565 | −595 | −608 | 1.65×10¹⁶ |
| 900 | 10¹⁸ | −0.318 | −521 | −521 | −471 | −521 | −517 | 4.89×10¹⁶ |
| 900 | 3×10¹⁸ | −0.232 | −429 | −430 | −378 | −430 | −423 | 1.45×10¹⁷ |
| 900 | 10¹⁹ | −0.135 | −326 | −327 | −276 | −326 | −320 | 4.81×10¹⁷ |
| 900 | 3×10¹⁹ | −0.037 | −231 | −233 | −188 | −232 | −225 | 1.43×10¹⁸ |
| 900 | 10²⁰ | +0.105 | −131 | −132 | −104 | −132 | −124 | 4.65×10¹⁸ |
| 900 | 3×10²⁰ | +0.351 | −55 | −58 | −8 | −57 | −47 | 1.27×10¹⁹ |

With four different tenths of the k-points left out of the fit, the mean S at 300 K and 10¹⁹ electrons per cm³ is −232.1, −232.3, −232.1 and −232.3.

### Limits

The error bar on a Seebeck coefficient from the bands alone is its largest change when a tenth of the k-points is left out of the fit. That covers the sampling alone, and not the functional or the model. Along [0 1 2] the electrons' mass is over 3, so their motion that way would be by hopping, and band transport's values along it aren't to be believed. U − J is 2.4 eV on Co d, as fixed by matching HSE06's moment in this compound. The moments were started opposed, as in the lowest of the calculated orders that fit this cell, and the cell ended with 0.0 μB. That state is kept at every temperature. Any open shell's filling is the one in which the run settled, and wasn't compared with others. No power factor is given. Moments that heat has disordered would scatter the carriers and change their bands, which this calculation leaves out. The holes are so heavy that they may hop, and the Seebeck coefficient of a band then doesn't apply. The bands are taken as rigid, and as they are at 0 K. Whether the crystal can be doped so far, or survives these temperatures, isn't decided here.
